# Band edges against the vacuum: PoPtO3, polymorph S1 (part 2 of 2)

Calculated with VASP (r²SCAN+rVV10 and HSE06), except where a learned potential is named.

The nominal charges in PoPtO3 are Po +2, Pt +4 and O -2.

## The (110) face

```
 k-point     1 :       0.0000    0.0000    0.0000
  band No.  band energies     occupation 
    322      -0.0338      2.00000
    323       0.0370      2.00000
    324       0.1138      2.00000
    325       0.9373      0.00000
    326       0.9539      0.00000
    327       1.4630      0.00000

 k-point     5 :       0.2000    0.5000    0.0000
  band No.  band energies     occupation 
    322      -0.0145      2.00000
    323      -0.0055      2.00000
    324       0.0091      2.00000
    325       0.8868      0.00000
    326       0.9028      0.00000
    327       1.4570      0.00000
```

The potential at each atom's core, in eV, is compared with that at the same site of the crystal. The atoms marked as inner give the shift between the two zeros, and the others show how far the face's influence reaches.

| Atom | Height (Å) | In the slab | In the crystal | Shift | Inner |
| --- | --- | --- | --- | --- | --- |
| O 1 | −7.58 | −123.639 | −119.345 | −4.294 |  |
| O 2 | −7.53 | −123.829 | −119.343 | −4.486 |  |
| O 3 | −7.49 | −123.607 | −119.797 | −3.811 |  |
| Po 49 | −6.80 | −69.916 | −65.096 | −4.820 |  |
| Po 50 | −6.64 | −69.763 | −65.096 | −4.667 |  |
| Pt 38 | −6.63 | −100.651 | −96.242 | −4.409 |  |
| Pt 37 | −6.61 | −101.355 | −96.242 | −5.112 |  |
| O 4 | −5.84 | −124.549 | −119.797 | −4.752 |  |
| O 5 | −5.79 | −124.193 | −119.346 | −4.847 |  |
| O 6 | −5.67 | −123.910 | −119.349 | −4.561 |  |
| O 7 | −4.90 | −124.520 | −119.343 | −5.177 |  |
| O 8 | −4.81 | −124.741 | −119.345 | −5.396 |  |
| O 9 | −4.77 | −125.458 | −119.798 | −5.660 |  |
| Po 51 | −4.30 | −69.939 | −65.096 | −4.842 |  |
| Pt 39 | −4.00 | −101.333 | −96.242 | −5.091 |  |
| Pt 40 | −3.98 | −101.212 | −96.242 | −4.970 |  |
| Po 52 | −3.72 | −70.162 | −65.096 | −5.066 |  |
| O 10 | −3.21 | −124.662 | −119.799 | −4.863 |  |
| O 11 | −3.16 | −124.262 | −119.349 | −4.914 |  |
| O 12 | −3.11 | −124.464 | −119.346 | −5.119 |  |
| O 13 | −2.25 | −124.305 | −119.345 | −4.960 | yes |
| O 14 | −2.14 | −124.022 | −119.343 | −4.679 | yes |
| O 15 | −2.13 | −124.692 | −119.797 | −4.895 | yes |
| Po 53 | −1.57 | −70.085 | −65.096 | −4.989 | yes |
| Pt 41 | −1.33 | −101.153 | −96.242 | −4.910 | yes |
| Pt 42 | −1.33 | −101.243 | −96.242 | −5.001 | yes |
| Po 54 | −1.10 | −69.952 | −65.096 | −4.855 | yes |
| O 16 | −0.54 | −124.747 | −119.797 | −4.950 | yes |
| O 17 | −0.53 | −124.318 | −119.346 | −4.972 | yes |
| O 18 | −0.42 | −124.231 | −119.349 | −4.883 | yes |
| O 19 | 0.42 | −124.227 | −119.343 | −4.884 | yes |
| O 20 | 0.53 | −124.316 | −119.345 | −4.971 | yes |
| O 21 | 0.54 | −124.748 | −119.798 | −4.949 | yes |
| Po 55 | 1.10 | −69.951 | −65.096 | −4.854 | yes |
| Pt 43 | 1.33 | −101.244 | −96.242 | −5.002 | yes |
| Pt 44 | 1.33 | −101.152 | −96.242 | −4.910 | yes |
| Po 56 | 1.57 | −70.085 | −65.096 | −4.989 | yes |
| O 22 | 2.13 | −124.697 | −119.799 | −4.898 | yes |
| O 23 | 2.14 | −124.019 | −119.349 | −4.670 | yes |
| O 24 | 2.25 | −124.312 | −119.346 | −4.966 | yes |
| O 25 | 3.11 | −124.468 | −119.345 | −5.123 |  |
| O 26 | 3.17 | −124.259 | −119.343 | −4.916 |  |
| O 27 | 3.21 | −124.666 | −119.797 | −4.869 |  |
| Po 57 | 3.72 | −70.173 | −65.096 | −5.077 |  |
| Pt 45 | 3.98 | −101.218 | −96.242 | −4.976 |  |
| Pt 46 | 4.00 | −101.336 | −96.242 | −5.094 |  |
| Po 58 | 4.30 | −69.945 | −65.096 | −4.849 |  |
| O 28 | 4.77 | −125.470 | −119.797 | −5.673 |  |
| O 29 | 4.80 | −124.763 | −119.346 | −5.418 |  |
| O 30 | 4.90 | −124.531 | −119.349 | −5.183 |  |
| O 31 | 5.68 | −123.915 | −119.343 | −4.572 |  |
| O 32 | 5.80 | −124.212 | −119.345 | −4.867 |  |
| O 33 | 5.84 | −124.562 | −119.798 | −4.764 |  |
| Pt 48 | 6.61 | −101.359 | −96.242 | −5.117 |  |
| Pt 47 | 6.63 | −100.666 | −96.242 | −4.424 |  |
| Po 59 | 6.65 | −69.788 | −65.096 | −4.691 |  |
| Po 60 | 6.80 | −69.940 | −65.096 | −4.844 |  |
| O 34 | 7.49 | −123.636 | −119.799 | −3.838 |  |
| O 35 | 7.54 | −123.866 | −119.349 | −4.517 |  |
| O 36 | 7.58 | −123.664 | −119.346 | −4.318 |  |

The 20 inner atoms' mean shift is −4.909 eV, with a scatter of 0.091.

So the crystal's valence top lies at 5.163 + (−4.909) = 0.254 eV on the slab's zero. The ionisation energy is 5.841 − (0.254) = 5.587 eV. The electron affinity is that less the gap, 5.587 − 1.312 = 4.275 eV.

To test the mesh, the slab's starting geometry is run on 5×2×1 and on 7×3×1. The cores' potentials and the planar averages, on each in turn:

```
 average (electrostatic) potential at core
       1-123.4925       2-123.8704       3-123.5636       4-124.6084       5-124.1642
       6-123.8831       7-124.5042       8-124.6607       9-125.4908      10-124.6582
      11-124.2258      12-124.4930      13-124.3134      14-124.0713      15-124.7149
      16-124.7643      17-124.3524      18-124.2435      19-124.2402      20-124.3494
      21-124.7662      22-124.7152      23-124.0589      24-124.3148      25-124.4976
      26-124.2155      27-124.6627      28-125.5059      29-124.6737      30-124.5300
      31-123.8792      32-124.1784      33-124.6040      34-123.6053      35-123.8960
      36-123.5263      37-101.3424      38-100.7432      39-101.3839      40-101.1885
      41-101.1798      42-101.2431      43-101.2476      44-101.1764      45-101.1908
      46-101.3903      47-100.7717      48-101.3602      49 -69.9253      50 -69.7792
      51 -69.9010      52 -70.1752      53 -70.1155      54 -69.9664      55 -69.9611
      56 -70.1163      57 -70.1793      58 -69.8970      59 -69.8067      60 -69.9491

−13.23 5.873; −11.73 5.870; −10.23 5.864; −8.73 5.631; −7.23 −5.655; −5.73 −4.098; −4.23 −6.966; −2.73 −0.159; −1.23 −7.368; 0.27 −2.372; 1.77 −6.545; 3.27 −5.868; 4.77 −5.502; 6.27 −6.474; 7.77 −0.625; 9.27 5.765; 10.77 5.808; 12.27 5.811; 13.77 5.813

 average (electrostatic) potential at core
       1-123.4922       2-123.8705       3-123.5637       4-124.6085       5-124.1642
       6-123.8827       7-124.5042       8-124.6605       9-125.4909      10-124.6582
      11-124.2256      12-124.4929      13-124.3135      14-124.0712      15-124.7148
      16-124.7644      17-124.3524      18-124.2436      19-124.2403      20-124.3494
      21-124.7663      22-124.7151      23-124.0588      24-124.3148      25-124.4975
      26-124.2154      27-124.6628      28-125.5059      29-124.6736      30-124.5299
      31-123.8789      32-124.1784      33-124.6041      34-123.6054      35-123.8961
      36-123.5261      37-101.3426      38-100.7426      39-101.3839      40-101.1884
      41-101.1801      42-101.2434      43-101.2480      44-101.1767      45-101.1907
      46-101.3904      47-100.7711      48-101.3603      49 -69.9253      50 -69.7795
      51 -69.9009      52 -70.1752      53 -70.1154      54 -69.9663      55 -69.9610
      56 -70.1162      57 -70.1793      58 -69.8968      59 -69.8069      60 -69.9491

−13.23 5.873; −11.73 5.870; −10.23 5.864; −8.73 5.631; −7.23 −5.655; −5.73 −4.098; −4.23 −6.965; −2.73 −0.159; −1.23 −7.368; 0.27 −2.372; 1.77 −6.545; 3.27 −5.868; 4.77 −5.502; 6.27 −6.474; 7.77 −0.626; 9.27 5.765; 10.77 5.808; 12.27 5.811; 13.77 5.813
```

The vacuum level less the inner cores' mean is 5.843 − (−108.896) = 114.739 eV on the first, and 5.843 − (−108.896) = 114.739 on the second.

At each point of the relaxation the driver returned the mean vacuum level and the held cores' mean potential, in eV.

| Point | Vacuum | Cores | Difference |
| --- | --- | --- | --- |
| 1 | 5.842 | −108.896 | 114.738 |
| 2 | 5.878 | −108.938 | 114.816 |
| 3 | 5.841 | −108.875 | 114.716 |
| 4 | 5.864 | −108.923 | 114.787 |
| 5 | 5.844 | −108.877 | 114.721 |
| 6 | 5.864 | −108.923 | 114.787 |
| 7 | 5.842 | −108.874 | 114.716 |
| 8 | 5.864 | −108.924 | 114.788 |

For both energies the error in eV is 0.091 for the inner cores' scatter, 0.100 for the last step of the relaxation and 0.000 for the mesh, which combine as √(0.091² + 0.100² + 0.000²) = 0.135. The slab's highest filled level lies 0.14 eV below the crystal's valence top. Within the atoms' spheres it is 52% Pt d, 32% O p and 7% Pt s, with 55% on the 33% of the atoms that lie within 2.5 Å of the outermost. The slab's lowest empty level lies 0.68 eV below the crystal's conduction bottom. Within the atoms' spheres it is 47% Pt d, 29% O p and 12% Pt s, with 66% on the 33% of the atoms that lie within 2.5 Å of the outermost.

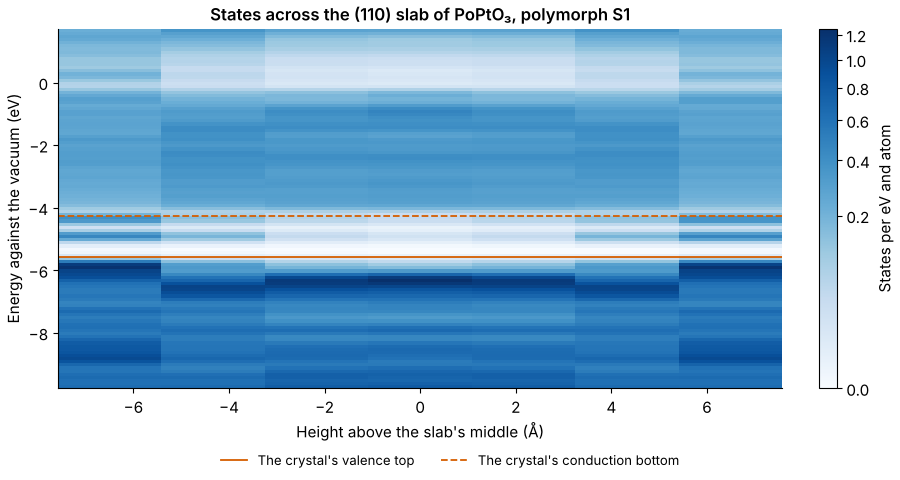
The density of states in slices across the (110) slab in r²SCAN+rVV10, counting only what lies within the atoms' spheres, with each atom shared between its two nearest slices. It comes from a 5×2×1 mesh with each level broadened by a Gaussian of 0.1 eV, so edges are blurred and a wide band can show false dips. The colour scale is stretched at its low end, so that faint states show.

These are the states per eV and atom near the edges, by slices of height in Å, for the upper half of the slab. Energies are in eV from the crystal's valence top.

| Energy | −1.1 to 1.1 | 1.1 to 3.2 | 3.2 to 5.4 | 5.4 to 7.6 |
| --- | --- | --- | --- | --- |
| −2.34 | 0.668 | 0.639 | 0.633 | 0.573 |
| −2.14 | 0.485 | 0.474 | 0.533 | 0.602 |
| −1.94 | 0.326 | 0.343 | 0.461 | 0.536 |
| −1.74 | 0.454 | 0.452 | 0.568 | 0.661 |
| −1.54 | 0.476 | 0.442 | 0.485 | 0.467 |
| −1.34 | 0.588 | 0.581 | 0.676 | 0.541 |
| −1.14 | 0.756 | 0.790 | 0.940 | 0.551 |
| −0.94 | 1.005 | 1.024 | 1.033 | 0.580 |
| −0.74 | 1.252 | 1.123 | 0.710 | 0.757 |
| −0.54 | 0.707 | 0.630 | 0.438 | 0.991 |
| −0.34 | 0.165 | 0.198 | 0.343 | 1.197 |
| −0.14 | 0.046 | 0.062 | 0.131 | 0.444 |
| 0.06 | 0.002 | 0.002 | 0.002 | 0.008 |
| 0.26 | 0.000 | 0.000 | 0.000 | 0.000 |
| 0.46 | 0.003 | 0.006 | 0.026 | 0.062 |
| 0.66 | 0.021 | 0.042 | 0.190 | 0.459 |
| 0.86 | 0.004 | 0.007 | 0.030 | 0.072 |
| 1.06 | 0.011 | 0.020 | 0.048 | 0.141 |
| 1.26 | 0.039 | 0.063 | 0.137 | 0.371 |
| 1.46 | 0.079 | 0.078 | 0.076 | 0.070 |
| 1.66 | 0.261 | 0.256 | 0.230 | 0.160 |
| 1.86 | 0.305 | 0.294 | 0.281 | 0.200 |
| 2.06 | 0.311 | 0.296 | 0.296 | 0.222 |
| 2.26 | 0.343 | 0.323 | 0.333 | 0.247 |
| 2.46 | 0.345 | 0.324 | 0.321 | 0.251 |
| 2.66 | 0.310 | 0.304 | 0.361 | 0.269 |
| 2.86 | 0.346 | 0.337 | 0.375 | 0.275 |
| 3.06 | 0.383 | 0.378 | 0.383 | 0.315 |
| 3.26 | 0.406 | 0.402 | 0.417 | 0.313 |
| 3.46 | 0.331 | 0.339 | 0.375 | 0.299 |
| 3.66 | 0.346 | 0.353 | 0.367 | 0.315 |

## The hybrid's correction

A semilocal functional usually puts a crystal's filled levels too high and its gap too narrow. The effect of the hybrid HSE06 is found on a thin slab of 40 atoms cut on (001) and relaxed in PET-MAD, and on the crystal. Each is run in both functionals at one geometry, cutoff (500 eV) and mesh, so that those errors cancel. The slab gives the move of the valence top against the vacuum, and the crystal the change of the gap.

The thin slab in r²SCAN+rVV10, with its cycles, its levels at the two edges and its planar average:

```
       N       E                     dE             d eps       ncg     rms          rms(c)
DAV:   1    -0.104384224328E+04   -0.10438E+04   -0.96567E+00  2880   0.166E+01    0.215E+01
DAV:   2    -0.104358518066E+04    0.25706E+00   -0.10428E+00  3435   0.563E+00    0.908E+00
DAV:   3    -0.104350339605E+04    0.81785E-01   -0.43406E-01  3780   0.305E+00    0.469E+00
DAV:   4    -0.104351380593E+04   -0.10410E-01   -0.10036E-01  3540   0.120E+00    0.298E+00
DAV:   5    -0.104350865707E+04    0.51489E-02   -0.34647E-02  3555   0.939E-01    0.158E+00
DAV:   6    -0.104350929000E+04   -0.63293E-03   -0.11215E-02  3240   0.430E-01    0.558E-01
DAV:   7    -0.104351011350E+04   -0.82350E-03   -0.32552E-03  3615   0.259E-01    0.330E-01
DAV:   8    -0.104351051674E+04   -0.40324E-03   -0.70201E-04  3660   0.130E-01    0.146E-01
DAV:   9    -0.104351096818E+04   -0.45144E-03   -0.16676E-04  3165   0.579E-02    0.873E-02
DAV:  10    -0.104351129003E+04   -0.32184E-03   -0.94744E-05  2625   0.430E-02    0.254E-02
DAV:  11    -0.104351150187E+04   -0.21184E-03   -0.27090E-05  1890   0.255E-02    0.122E-02
DAV:  12    -0.104351169471E+04   -0.19284E-03   -0.25015E-05  1800   0.204E-02    0.894E-03
DAV:  13    -0.104351184861E+04   -0.15390E-03   -0.26549E-05  1965   0.202E-02    0.684E-03
DAV:  14    -0.104351198584E+04   -0.13723E-03   -0.31976E-05  1935   0.194E-02    0.641E-03
DAV:  15    -0.104351208518E+04   -0.99346E-04   -0.22014E-05  1905   0.166E-02    0.508E-03
DAV:  16    -0.104351212744E+04   -0.42260E-04   -0.14382E-05  1755   0.152E-02    0.261E-03
DAV:  17    -0.104351214175E+04   -0.14309E-04   -0.59212E-06  1545   0.148E-02    0.184E-03
DAV:  18    -0.104351216706E+04   -0.25304E-04   -0.59053E-06  1515   0.126E-02    0.125E-03
DAV:  19    -0.104351216386E+04    0.31973E-05   -0.93933E-06  1530   0.138E-02
   1 F= -.10435122E+04 E0= -.10435121E+04  d E =-.177429E-03

 k-point     1 :       0.0000    0.0000    0.0000
  band No.  band energies     occupation 
    214      -1.5428      2.00000
    215      -1.3916      1.99841
    216      -1.3865      1.99646
    217      -1.2683      0.00796
    218      -1.0489      0.00000
    219      -0.2469      0.00000

−11.30 4.243; −10.80 4.243; −10.30 4.243; −9.80 4.243; −9.30 4.244; −8.80 4.244; −8.30 4.245; −7.80 4.245; −7.30 4.244; −6.80 4.239; −6.30 4.215; −5.80 4.083; −5.30 3.351; −4.80 −0.507; −4.30 −2.998; −3.80 −5.150; −3.30 −6.331; −2.80 −6.914; −2.30 −8.540; −1.80 −6.398; −1.30 −6.772; −0.80 −5.814; −0.30 −6.192; 0.20 −6.732; 0.70 −5.513; 1.20 −6.774; 1.70 −6.307; 2.20 −8.173; 2.70 −7.442; 3.20 −6.279; 3.70 −5.533; 4.20 −3.238; 4.70 −1.284; 5.20 2.972; 5.70 4.021; 6.20 4.203; 6.70 4.237; 7.20 4.244; 7.70 4.245; 8.20 4.245; 8.70 4.244; 9.20 4.244; 9.70 4.243; 10.20 4.243; 10.70 4.243; 11.20 4.243
```

The crystal in r²SCAN+rVV10:

```
       N       E                     dE             d eps       ncg     rms          rms(c)
DAV:   1    -0.525782668082E+03   -0.52578E+03   -0.43878E+00  4260   0.159E+01    0.143E+01
DAV:   2    -0.525742393049E+03    0.40275E-01   -0.33903E-01  5535   0.442E+00    0.448E+00
DAV:   3    -0.525745766208E+03   -0.33732E-02   -0.45545E-02  5700   0.134E+00    0.119E+00
DAV:   4    -0.525746532303E+03   -0.76610E-03   -0.50416E-03  5355   0.569E-01    0.347E-01
DAV:   5    -0.525746694076E+03   -0.16177E-03   -0.78999E-04  5040   0.185E-01    0.195E-01
DAV:   6    -0.525746752726E+03   -0.58650E-04   -0.19753E-04  5910   0.811E-02    0.948E-02
DAV:   7    -0.525746756000E+03   -0.32742E-05   -0.31880E-05  3780   0.533E-02
   1 F= -.52574676E+03 E0= -.52574676E+03  d E =-.867571E-24

 k-point     1 :       0.0000    0.0000    0.0000
  band No.  band energies     occupation 
    106       4.6440      2.00000
    107       4.7920      2.00000
    108       5.1648      2.00000
    109       6.5379      0.00000
    110       6.6428      0.00000
    111       6.8182      0.00000

 k-point     8 :       0.2500    0.0000    0.5000
  band No.  band energies     occupation 
    106       4.5221      2.00000
    107       4.6059      2.00000
    108       4.6070      2.00000
    109       6.4750      0.00000
    110       6.4755      0.00000
    111       7.6666      0.00000
```

The thin slab in HSE06, with its cycles, its levels at the two edges and its planar average:

```
       N       E                     dE             d eps       ncg     rms          rms(c)
DAV:   1    -0.265306513879E+03   -0.26531E+03   -0.10651E+01  2850   0.178E+01    0.204E+01
DAV:   2    -0.265535693253E+03   -0.22918E+00   -0.19127E+00  3930   0.599E+00    0.860E+00
DAV:   3    -0.265316230648E+03    0.21946E+00   -0.33854E-01  4020   0.270E+00    0.438E+00
DAV:   4    -0.265302865794E+03    0.13365E-01   -0.16542E-01  3840   0.152E+00    0.225E+00
DAV:   5    -0.265290972105E+03    0.11894E-01   -0.17213E-01  3660   0.243E+00    0.823E-01
DAV:   6    -0.265287155007E+03    0.38171E-02   -0.11467E-02  3570   0.630E-01    0.453E-01
DAV:   7    -0.265286025571E+03    0.11294E-02   -0.22080E-02  3810   0.661E-01    0.368E-01
DAV:   8    -0.265286185612E+03   -0.16004E-03   -0.26986E-03  3720   0.322E-01    0.201E-01
DAV:   9    -0.265286420507E+03   -0.23489E-03   -0.12216E-03  3900   0.146E-01    0.104E-01
DAV:  10    -0.265286637401E+03   -0.21689E-03   -0.21614E-04  3450   0.705E-02    0.649E-02
DAV:  11    -0.265286858030E+03   -0.22063E-03   -0.78016E-05  3420   0.440E-02    0.389E-02
DAV:  12    -0.265287047977E+03   -0.18995E-03   -0.28331E-05  2880   0.312E-02    0.256E-02
DAV:  13    -0.265287266104E+03   -0.21813E-03   -0.58413E-05  3180   0.352E-02    0.184E-02
DAV:  14    -0.265287351368E+03   -0.85264E-04   -0.52560E-06  1980   0.140E-02    0.154E-02
DAV:  15    -0.265287595017E+03   -0.24365E-03   -0.47402E-05  3030   0.285E-02    0.157E-02
DAV:  16    -0.265287698821E+03   -0.10380E-03   -0.95067E-06  2190   0.213E-02    0.719E-03
DAV:  17    -0.265287778462E+03   -0.79641E-04   -0.94698E-06  2280   0.986E-03    0.421E-03
DAV:  18    -0.265287843918E+03   -0.65456E-04   -0.37414E-06  1860   0.762E-03    0.705E-03
DAV:  19    -0.265287859186E+03   -0.15268E-04   -0.12861E-06  1800   0.820E-03    0.494E-03
DAV:  20    -0.265287882430E+03   -0.23244E-04   -0.12903E-06  1620   0.605E-03    0.206E-03
DAV:  21    -0.265287891218E+03   -0.87882E-05   -0.93410E-07  1800   0.504E-03    0.174E-03
DAV:  22    -0.265287898267E+03   -0.70490E-05   -0.60489E-07  1710   0.446E-03    0.165E-03
DAV:  23    -0.265287906626E+03   -0.83586E-05   -0.51512E-07  1740   0.376E-03    0.148E-03
DAV:  24    -0.265287909775E+03   -0.31488E-05   -0.43307E-07  1740   0.316E-03
   1 F= -.26528791E+03 E0= -.26528791E+03  d E =-.229070E-62

 k-point     1 :       0.0000    0.0000    0.0000
  band No.  band energies     occupation 
    214      -2.0860      2.00000
    215      -2.0075      2.00000
    216      -2.0042      2.00000
    217      -1.2730      0.00000
    218      -1.0525      0.00000
    219      -0.0868      0.00000

−11.30 4.255; −10.80 4.255; −10.30 4.255; −9.80 4.255; −9.30 4.255; −8.80 4.254; −8.30 4.254; −7.80 4.254; −7.30 4.253; −6.80 4.247; −6.30 4.222; −5.80 4.089; −5.30 3.356; −4.80 −0.506; −4.30 −3.002; −3.80 −5.155; −3.30 −6.323; −2.80 −6.894; −2.30 −8.538; −1.80 −6.418; −1.30 −6.816; −0.80 −5.858; −0.30 −6.230; 0.20 −6.771; 0.70 −5.555; 1.20 −6.820; 1.70 −6.333; 2.20 −8.175; 2.70 −7.423; 3.20 −6.268; 3.70 −5.537; 4.20 −3.242; 4.70 −1.284; 5.20 2.977; 5.70 4.027; 6.20 4.210; 6.70 4.245; 7.20 4.252; 7.70 4.254; 8.20 4.254; 8.70 4.254; 9.20 4.255; 9.70 4.255; 10.20 4.255; 10.70 4.255; 11.20 4.255
```

The crystal in HSE06:

```
       N       E                     dE             d eps       ncg     rms          rms(c)
DAV:   1    -0.135675824562E+03   -0.13568E+03   -0.44721E+00  3864   0.190E+01    0.150E+01
DAV:   2    -0.135828531435E+03   -0.15271E+00   -0.86755E-01  5196   0.557E+00    0.616E+00
DAV:   3    -0.135772201488E+03    0.56330E-01   -0.77728E-02  5460   0.191E+00    0.326E+00
DAV:   4    -0.135759361596E+03    0.12840E-01   -0.56054E-02  5160   0.145E+00    0.113E+00
DAV:   5    -0.135755912874E+03    0.34487E-02   -0.30773E-02  5112   0.175E+00    0.346E-01
DAV:   6    -0.135756788506E+03   -0.87563E-03   -0.25851E-03  5472   0.272E-01    0.220E-01
DAV:   7    -0.135756123716E+03    0.66479E-03   -0.48316E-03  5076   0.570E-01    0.174E-01
DAV:   8    -0.135756194894E+03   -0.71178E-04   -0.25634E-04  5076   0.108E-01    0.143E-01
DAV:   9    -0.135756105521E+03    0.89373E-04   -0.37829E-04  5316   0.154E-01    0.512E-02
DAV:  10    -0.135756121145E+03   -0.15624E-04   -0.30441E-05  4080   0.509E-02    0.344E-02
DAV:  11    -0.135756121467E+03   -0.32218E-06   -0.42504E-06  2280   0.175E-02
   1 F= -.13575612E+03 E0= -.13575612E+03  d E =-.885764-122

 k-point     1 :       0.0000    0.0000    0.0000
  band No.  band energies     occupation 
    106       3.9950      2.00000
    107       4.0384      2.00000
    108       4.6952      2.00000
    109       6.6753      0.00000
    110       6.8695      0.00000
    111       7.1494      0.00000

 k-point     8 :       0.2500    0.0000    0.5000
  band No.  band energies     occupation 
    106       3.7973      2.00000
    107       3.9267      2.00000
    108       3.9274      2.00000
    109       6.6572      0.00000
    110       6.6578      0.00000
    111       8.0095      0.00000
```

| eV | r²SCAN+rVV10 | HSE06 |
| --- | --- | --- |
| Slab (3×2×1): vacuum level | 4.243 | 4.255 |
| Slab: highest filled level | −1.387 | −2.004 |
| Slab: their difference | 5.630 | 6.259 |
| Crystal (4×3×2): highest filled level | 5.165 | 4.695 |
| Crystal: lowest empty level | 6.475 | 6.657 |
| Crystal: gap on that mesh | 1.310 | 1.962 |

HSE06 changes the ionisation energy by 6.259 − 5.630 = +0.629 eV, and the gap by +0.652 eV, to 1.96. The electron affinity therefore changes by −0.023 eV. These changes are applied to every face, which assumes that the thin slab's levels respond as the crystal's do. As a test, the thin slab's own gap goes from 0.119 to 0.731 eV, a change that differs from the crystal's by 0.040 eV. That is taken as the error of the shift, though it tests the gap and not the valence top alone.

## The alignment

| Face | Ionisation energy, r²SCAN+rVV10 (eV) | Electron affinity (eV) | Ionisation energy, shifted by HSE06 (eV) | Electron affinity (eV) |
| --- | --- | --- | --- | --- |
| (101) | 5.13 | 3.82 | 5.76 | 3.80 |
| (111) | 5.70 | 4.39 | 6.33 | 4.36 |
| (110) | 5.59 | 4.27 | 6.22 | 4.25 |

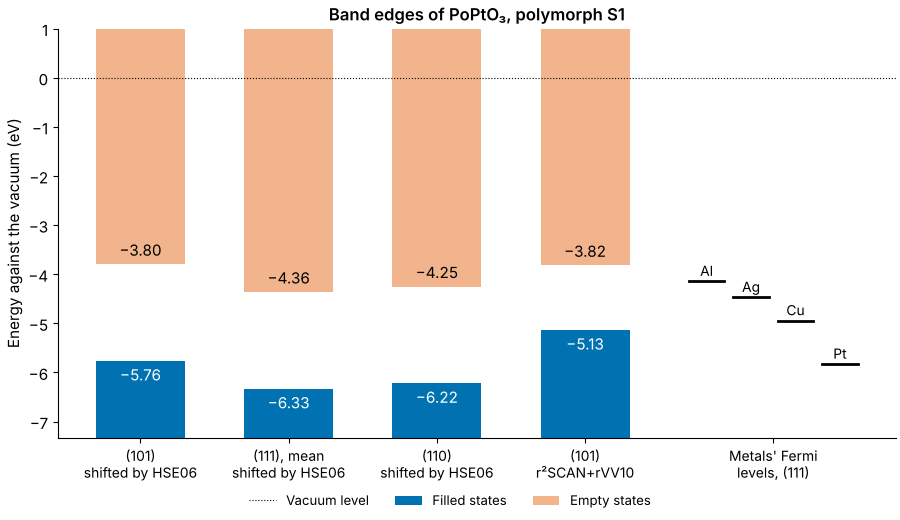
The band edges against the vacuum, face by face, beside the Fermi levels of metals as calculated in r²SCAN+rVV10. A mean is that of a slab's two unlike sides.

In r²SCAN+rVV10 the (101) slab has an empty level 1.03 eV below the conduction bottom, with 88% of it on the outer 38% of the atoms.

By the Schottky–Mott rule a metal of work function Φ has a barrier of Φ less the affinity for electrons, and of the ionisation energy less Φ for holes. A negative barrier means that carriers spill in. Real interfaces have states of their own, which draw the barriers toward a common value. The metals' work functions come from (111) slabs, calculated in r²SCAN+rVV10 by the same method. For each, the Fermi level and the planar average were:

```
Al, 9 layers, 20×20×1 mesh

 E-fermi :   4.0038     XC(G=0):  -7.6679     alpha+bet : -9.9940

−14.64 8.146; −13.14 8.146; −11.64 8.032; −10.14 3.371; −8.64 −3.695; −7.14 −11.490; −5.64 3.044; −4.14 −6.661; −2.64 −9.401; −1.14 3.188; 0.36 −9.142; 1.86 −6.858; 3.36 3.047; 4.86 −11.383; 6.36 −4.547; 7.86 2.814; 9.36 −13.411; 10.86 7.278; 12.36 8.130; 13.86 8.147; 15.36 8.145
```

So Al has 8.146 − (4.004) = 4.14 eV.

```
Ag, 9 layers, 20×20×1 mesh

 E-fermi :   3.0705     XC(G=0):  -8.9833     alpha+bet : -6.3007

−15.12 7.538; −13.62 7.537; −12.12 7.489; −10.62 5.384; −9.12 −10.134; −7.62 −4.396; −6.12 2.654; −4.62 −13.264; −3.12 0.235; −1.62 −0.237; −0.12 −13.071; 1.38 2.918; 2.88 −5.026; 4.38 −9.917; 5.88 3.656; 7.38 −9.875; 8.88 −4.741; 10.38 3.585; 11.88 7.450; 13.38 7.536; 14.88 7.538
```

So Ag has 7.538 − (3.070) = 4.47 eV.

```
Cu, 10 layers, 22×22×1 mesh

 E-fermi :   1.7365     XC(G=0):  -9.4817     alpha+bet : -7.3724

−14.81 6.679; −13.31 6.674; −11.81 6.627; −10.31 4.255; −8.81 −5.879; −7.31 −8.695; −5.81 −1.137; −4.31 0.255; −2.81 −7.567; −1.31 −7.301; 0.19 0.661; 1.69 −1.623; 3.19 −9.003; 4.69 −5.147; 6.19 1.355; 7.69 −3.765; 9.19 −9.046; 10.69 5.743; 12.19 6.656; 13.69 6.675; 15.19 6.680
```

So Cu has 6.679 − (1.736) = 4.94 eV.

```
Pt, 9 layers, 20×20×1 mesh

 E-fermi :   4.3449     XC(G=0): -10.1580     alpha+bet : -9.2344

−14.69 10.172; −13.19 10.170; −11.69 10.127; −10.19 6.765; −8.69 −10.223; −7.19 −10.721; −5.69 3.965; −4.19 −12.144; −2.69 −10.215; −1.19 3.995; 0.31 −12.902; 1.81 −9.117; 3.31 3.831; 4.81 −13.684; 6.31 −8.427; 7.81 4.113; 9.31 −14.334; 10.81 9.616; 12.31 10.164; 13.81 10.171; 15.31 10.172
```

So Pt has 10.172 − (4.345) = 5.83 eV.

The barriers are those on (101) in the HSE06-shifted levels, whose ionisation energy is 5.76 eV and affinity 3.80 eV. Another face's differ as its edges do.

| Metal | Φ on (111) (eV) | Barrier for electrons (eV) | Barrier for holes (eV) |
| --- | --- | --- | --- |
| Al | 4.14 | 0.35 | 1.62 |
| Ag | 4.47 | 0.67 | 1.29 |
| Cu | 4.94 | 1.15 | 0.82 |
| Pt | 5.83 | 2.03 | −0.07 |

## Wall times

VASP, r²SCAN+rVV10: the crystal of 20 atoms on a 5×4×3 mesh took 4 minutes on a machine with 16 CPU cores. VASP, HSE06 and r²SCAN+rVV10 together: the crystal of 20 atoms on a 4×3×2 mesh took 48 minutes on a machine with 60 CPU cores. VASP, HSE06 and r²SCAN+rVV10 together: the thin slab of 40 atoms on a 3×2×1 mesh took 90 minutes on a machine with 60 CPU cores.

## Result

On (101), the lowest of the faces that give band edges in DFT, the ionisation energy is 5.76 ± 0.12 eV and the electron affinity 3.80 ± 0.12 eV in the HSE06-shifted levels, with a gap of 1.96 eV. The error in eV is 0.112 for the inner cores' scatter, 0.024 for the last step of the relaxation, 0.000 for the mesh and 0.040 for the hybrid's shift, which combine as √(0.112² + 0.024² + 0.000² + 0.040²) = 0.121, and leaves out the functional's own. In r²SCAN+rVV10 they are 5.13 and 3.82 eV, which shows how much the functional matters. In the HSE06-shifted levels they are 6.33 and 4.36 eV on (111) and 6.22 and 4.25 eV on (110).

By the Schottky–Mott rule, which ignores the interface's own states, the barrier for electrons from Al is 0.35 eV, and that for holes from Pt is none. Water's redox levels weren't simulated, so nothing is claimed about splitting it.

## Limits

The faces are clean and in vacuum. Water, adsorbates or another termination add dipoles, which would move these levels. Spin–orbit coupling is left out, and would move an edge that lies on a heavy element. The (101) slab's highest filled level is 62% Pt d, so spin–orbit coupling could move that edge, and the gap and barriers that rest on it. The (101) slab's lowest empty level is 36% Po p, so spin–orbit coupling could move that edge, and the gap and barriers that rest on it. The (101) slab's lowest empty level is 27% Pt d, so spin–orbit coupling could move that edge, and the gap and barriers that rest on it.
